# Optical properties: K6Rb6Tl6Hg7Au7F32, polymorph F1

The nominal charges in K6Rb6Tl6Hg7Au7F32 are K +1, Rb +1, Tl +1, Hg +1, Au +1 and F -1.

Values are for ordering F1-27 (P1) alone. It stands for 94% of this polymorph's weight at 300 K, which includes any orderings that have no DFT of their own.

### Set-up

The cell has 64 atoms, and these vectors in Å, which fix the axes x, y and z and all fractional coordinates: a₁ = (6.9134, 0.0010, -0.0028); a₂ = (0.8841, 11.1707, 0.0137); a₃ = (2.9203, 5.2241, 15.5829). The ground state is that of r²SCAN+rVV10 in VASP, at 600 eV on a 5×3×2 mesh, with 695 valence electrons.

```
       N       E                     dE             d eps       ncg     rms          rms(c)
DAV:   1    -0.140142707486E+04   -0.14014E+04   -0.25857E+02 23850   0.119E+02    0.639E+01
DAV:   2    -0.137695719284E+04    0.24470E+02   -0.57842E+02 24525   0.684E+01    0.268E+01
DAV:   3    -0.136685687875E+04    0.10100E+02   -0.41333E+01 24480   0.268E+01    0.195E+01
DAV:   4    -0.136289798058E+04    0.39589E+01   -0.93173E+00 24900   0.182E+01    0.112E+01
DAV:   5    -0.136307401701E+04   -0.17604E+00   -0.10574E+01 25290   0.116E+01    0.635E+00
DAV:   6    -0.136265935044E+04    0.41467E+00   -0.20980E+00 23670   0.627E+00    0.298E+00
DAV:   7    -0.136263056173E+04    0.28789E-01   -0.46508E-01 24405   0.229E+00    0.183E+00
DAV:   8    -0.136260706228E+04    0.23499E-01   -0.44760E-02 26085   0.127E+00    0.127E+00
DAV:   9    -0.136258896602E+04    0.18096E-01   -0.33069E-02 25275   0.158E+00    0.344E-01
DAV:  10    -0.136259153063E+04   -0.25646E-02   -0.25337E-02 24585   0.714E-01    0.420E-01
DAV:  11    -0.136259189029E+04   -0.35967E-03   -0.33994E-03 26820   0.199E-01    0.565E-01
DAV:  12    -0.136259103611E+04    0.85418E-03   -0.12582E-03 25830   0.257E-01    0.652E-01
DAV:  13    -0.136259107902E+04   -0.42910E-04   -0.37697E-03 24300   0.341E-01    0.687E-01
DAV:  14    -0.136259065697E+04    0.42205E-03   -0.18912E-03 22380   0.318E-01    0.610E-01
DAV:  15    -0.136259075539E+04   -0.98420E-04   -0.95364E-04 23310   0.116E-01    0.489E-01
DAV:  16    -0.136259076590E+04   -0.10510E-04   -0.64402E-05 14640   0.314E-02
   1 F= -.13625908E+04 E0= -.13625799E+04  d E =-.216440E-01
```

Its density was then held while many empty bands were found on other meshes. ε₂ is the sum of the squared dipoles of all the vertical transitions at each energy, broadened by Gaussians of 0.2 eV, and ε₁ follows from it by the Kramers–Kronig relation. This treats electrons and holes as independent, so it has no excitons, no local fields and no transitions that need a phonon. These are the optical run's main settings.

```
ENCUT = 600
NBANDS = 681
ISMEAR = 0
SIGMA = 0.2
METAGGA = R2SCAN
LUSE_VDW = True
BPARAM = 11.95
CPARAM = 0.0093
ICHARG = 11
LOPTICS = True
OMEGAMAX = 120
NEDOS = 12001
CSHIFT = 0.01
```

### Convergence

Bands cross the Fermi level, so there is no gap, and the free electrons screen light with a plasma energy ωp, which their velocities at the Fermi level set. The run has no spin. Magnetic order or a larger cell, which it doesn't allow, could open a gap. A run is complete up to its top band's lowest level, measured from the Fermi level, and VASP rounds the number of bands up to suit its processors.

On the 2×2×2 mesh VASP gives this tensor of ωp², in eV²:

```
 plasma frequency squared (from intraband transitions)
       0.000       0.000       0.000
       0.000       0.000      -0.000
       0.000      -0.000       0.000
```

On the 3×2×2 mesh VASP gives this tensor of ωp², in eV²:

```
 plasma frequency squared (from intraband transitions)
       0.294       0.011      -0.000
       0.011       0.009       0.000
      -0.000       0.000       0.000
```

On the 4×2×2 mesh VASP gives this tensor of ωp², in eV²:

```
 plasma frequency squared (from intraband transitions)
       0.754       0.013      -0.000
       0.013       0.003       0.000
      -0.000       0.000       0.000
```

| Mesh | Distinct points | Bands | Complete to (eV) | ωp² along x (eV²) | Along y | Along z |
| --- | --- | --- | --- | --- | --- | --- |
| 2×2×2 | 8 | 720 | 25.76 | 0.00 | 0.00 | 0.00 |
| 3×2×2 | 8 | 720 | 25.85 | 0.29 | 0.01 | 0.00 |
| 4×2×2 | 12 | 720 | 25.87 | 0.75 | 0.00 | 0.00 |

A metal's sums are rough, so the meshes are averaged. Symmetry cancels the velocity at every point of the 2×2×2 mesh, so its ωp² is left out of the mean, and it takes the others'. The free electrons add −ωp² / (ω (ω + iγ)) to the tensor, with an assumed damping γ of 0.1 eV. VASP's mean ωp² is 0.177 eV², whose root is 0.42 eV. That is rough, and its filling is smeared by 0.2 eV. The calculation of the carriers, which interpolates the bands to a far denser mesh, gave principal plasma energies of under 0.01, 0.097 and 0.926 eV. Those are used from here on, along their own axes: under 0.01 eV along (0.00, 0.00, 1.00), 0.097 eV along (-0.01, 1.00, 0.00) and 0.926 eV along (1.00, 0.01, 0.00).

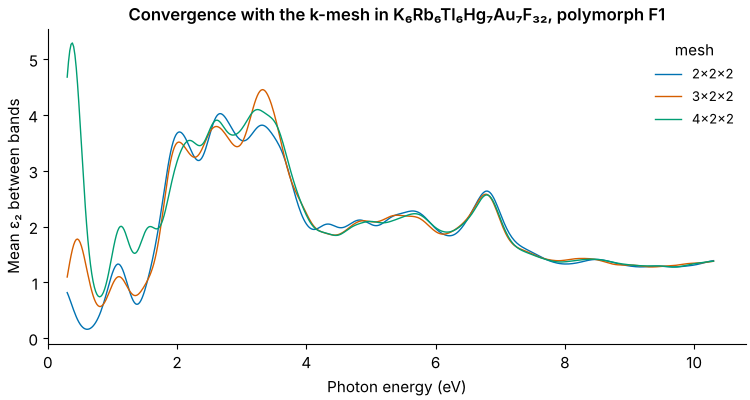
The mean ε₂ of transitions between bands on each k-mesh, as calculated, with no shift and no further smoothing.

### The spectrum

 These are rows of VASP's imaginary part, every 0.1 eV and then every 0.5, on the 4×2×2 mesh, which has only the transitions between bands.

```
  frequency dependent IMAGINARY DIELECTRIC FUNCTION (independent particle, no local field effects) density-density
     E(ev)      X         Y         Z
    0.100000    2.700903    0.173294    0.016317
    0.200000    7.578220    0.453847    0.046639
    0.300000   13.223878    0.734927    0.085345
    0.400000   14.816291    0.762769    0.108253
    0.500000   10.890700    0.531091    0.112506
    0.600000    5.697018    0.303451    0.121478
    0.700000    2.689163    0.224884    0.138624
    0.800000    1.776101    0.274121    0.166761
    0.900000    2.205650    0.426822    0.244807
    1.000000    3.601103    0.594940    0.371223
    1.100000    4.827662    0.631135    0.461139
    1.200000    4.646152    0.547370    0.467460
    1.300000    3.741954    0.512584    0.439175
    1.400000    3.688709    0.642914    0.439507
    1.500000    4.288463    0.888778    0.496775
    1.600000    4.289776    1.114650    0.588561
    1.700000    3.783567    1.405345    0.693197
    1.800000    3.736549    2.012972    0.852662
    1.900000    4.227483    2.817170    1.084980
    2.000000    4.751763    3.428899    1.316146
    2.100000    5.062911    3.791262    1.492506
    2.200000    4.917441    4.043379    1.671038
    2.300000    4.219523    4.256881    1.939497
    2.400000    3.493048    4.642825    2.314407
    2.500000    3.195975    5.260826    2.707474
    2.600000    3.125311    5.605316    2.981849
    2.700000    2.989786    5.369041    3.101963
    2.800000    2.762578    5.044728    3.201749
    2.900000    2.452729    5.053617    3.432020
    3.000000    2.148313    5.261795    3.834394
    3.100000    2.021086    5.480588    4.300077
    3.200000    2.042151    5.589646    4.608546
    3.300000    2.044185    5.439946    4.747712
    3.400000    2.020494    5.000411    4.981476
    3.500000    2.059858    4.308979    5.310726
    3.600000    2.155598    3.455285    5.313077
    3.700000    2.233222    2.680525    4.801789
    3.800000    2.222723    2.181500    4.077034
    3.900000    2.100985    1.916796    3.433328
    4.000000    1.942661    1.740115    2.931823
    4.100000    1.861168    1.605947    2.564385
    4.200000    1.870282    1.553271    2.335833
    4.300000    1.866077    1.573429    2.211805
    4.400000    1.784351    1.615372    2.147520
    4.500000    1.697153    1.688346    2.156737
    4.600000    1.663157    1.824305    2.242728
    4.700000    1.641557    1.982840    2.344436
    4.800000    1.603786    2.105409    2.421428
    4.900000    1.579577    2.179248    2.476586
    5.000000    1.584645    2.200214    2.488727
    5.100000    1.602515    2.181490    2.442151
    5.200000    1.626792    2.180233    2.391533
    5.300000    1.665979    2.217358    2.386629
    5.400000    1.736749    2.244358    2.409774
    5.500000    1.851829    2.230251    2.439290
    5.600000    1.997014    2.194050    2.455409
    5.700000    2.121624    2.149744    2.413897
    5.800000    2.156340    2.087410    2.301151
    5.900000    2.082401    2.008939    2.156638
    6.000000    1.970124    1.940861    2.028457
    6.100000    1.900599    1.903483    1.941890
    6.200000    1.887590    1.907505    1.908173
    6.300000    1.902644    1.969370    1.944477
    6.400000    1.935745    2.079251    2.045604
    6.500000    2.035422    2.193158    2.174506
    6.600000    2.276202    2.283359    2.327921
    6.700000    2.618167    2.322061    2.508785
    6.800000    2.836004    2.249094    2.614482
    6.900000    2.726331    2.060126    2.513023
    7.000000    2.369502    1.848509    2.226423
    7.100000    2.014975    1.691419    1.912712
    7.200000    1.787317    1.587264    1.700611
    7.300000    1.658785    1.513471    1.608888
    7.400000    1.572851    1.458277    1.584129
    7.500000    1.499772    1.413266    1.565954
    7.600000    1.436946    1.383049    1.529019
    7.700000    1.384038    1.373371    1.480093
    7.800000    1.335090    1.377294    1.435104
    7.900000    1.294846    1.390663    1.411501
    8.000000    1.275112    1.412332    1.414382
    8.100000    1.278870    1.432016    1.430613
    8.200000    1.299430    1.439126    1.448164
    8.300000    1.326020    1.433307    1.464653
    8.400000    1.346447    1.420216    1.476079
    8.500000    1.355111    1.404039    1.472457
    8.600000    1.356872    1.381448    1.446850
    8.700000    1.361692    1.345902    1.405368
    8.800000    1.370947    1.303536    1.365453
    8.900000    1.368634    1.276753    1.337724
    9.000000    1.342752    1.281501    1.315926
    9.100000    1.304805    1.308830    1.293721
    9.200000    1.274606    1.336771    1.276068
    9.300000    1.262631    1.351895    1.268235
    9.400000    1.266206    1.355213    1.264309
    9.500000    1.272174    1.348173    1.252739
    9.600000    1.275534    1.329501    1.234519
    9.700000    1.288444    1.310276    1.224651
    9.800000    1.320129    1.305462    1.233174
    9.900000    1.362540    1.312176    1.254594
   10.000000    1.399307    1.319809    1.278239
   10.100000    1.423272    1.328503    1.299620
   10.200000    1.439411    1.342740    1.316416
   10.300000    1.451851    1.360203    1.325968
   10.500000    1.465253    1.372148    1.336497
   11.000000    1.363706    1.355243    1.287349
   11.500000    1.314094    1.337358    1.238073
   12.000000    1.282963    1.329730    1.275005
   12.500000    1.199699    1.251752    1.242974
   13.000000    1.170454    1.224756    1.185620
   13.500000    1.132728    1.186882    1.192337
   14.000000    1.176336    1.205503    1.161525
   14.500000    1.277465    1.234506    1.267314
   15.000000    1.231817    1.214162    1.294345
   15.500000    1.212714    1.141919    1.220076
   16.000000    1.206962    1.130779    1.187175
   16.500000    1.199454    1.079307    1.131547
   17.000000    1.188270    1.147027    1.143295
   17.500000    1.291043    1.209011    1.249316
   18.000000    1.340516    1.272811    1.310777
   18.500000    1.377834    1.478745    1.420089
   19.000000    1.399872    1.451707    1.383264
   19.500000    1.446017    1.512283    1.388685
   20.000000    1.530711    1.565802    1.472123
   20.500000    1.533017    1.556993    1.546662
   21.000000    1.642330    1.677166    1.590660
   21.500000    1.592322    1.553260    1.551003
   22.000000    1.487511    1.420764    1.471606
   22.500000    1.369134    1.440989    1.398293
   23.000000    1.394610    1.436921    1.470158
   23.500000    1.456651    1.454465    1.556902
   24.000000    1.248001    1.151765    1.177173
   24.500000    0.989340    0.970730    0.982746
   25.000000    0.869656    0.879031    0.884728
```

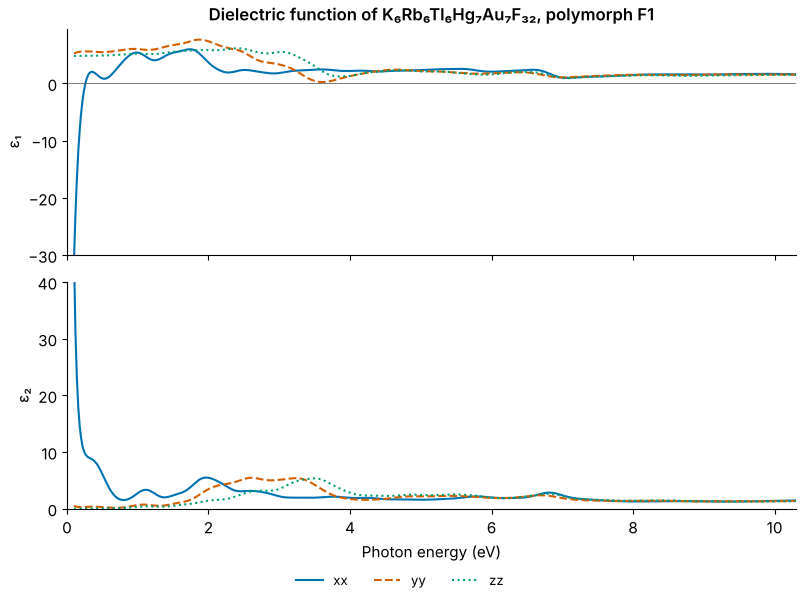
The real (top) and imaginary (bottom) diagonal parts of the dielectric tensor from independent transitions in r²SCAN+rVV10, with the free electrons' term. It is drawn from 0.1 eV, with the scales cut.

The table gives the tensor that results, in the axes above, each value as a mean over 0.02 eV. The complex index is n + ik = √ε, the absorption coefficient is α = 4πk/λ, and the reflectance face on is |(√ε − 1)/(√ε + 1)|². In the table n, k and α are those of the mean of the tensor's diagonal, and R is the mean over its three principal polarisations.

| Energy (eV) | ε₁ xx | ε₁ yy | ε₁ zz | ε₂ xx | ε₂ yy | ε₂ zz | n | k | α (1/µm) | R (%) |
| --- | --- | --- | --- | --- | --- | --- | --- | --- | --- | --- |
| 0.2 | -5.24 | 5.55 | 4.81 | 12.45 | 0.28 | 0.02 | 1.773 | 1.198 | 2.43 | 28.9 |
| 0.3 | 1.47 | 5.59 | 4.83 | 9.09 | 0.35 | 0.03 | 2.125 | 0.743 | 2.26 | 22.7 |
| 0.4 | 1.77 | 5.50 | 4.84 | 8.25 | 0.37 | 0.05 | 2.122 | 0.681 | 2.76 | 21.9 |
| 0.5 | 0.87 | 5.46 | 4.87 | 6.13 | 0.29 | 0.06 | 2.006 | 0.538 | 2.73 | 20.5 |
| 0.6 | 1.20 | 5.53 | 4.91 | 3.58 | 0.20 | 0.07 | 1.996 | 0.321 | 1.95 | 17.0 |
| 0.7 | 2.53 | 5.68 | 4.97 | 2.00 | 0.17 | 0.08 | 2.104 | 0.178 | 1.26 | 14.1 |
| 0.8 | 3.96 | 5.88 | 5.06 | 1.53 | 0.24 | 0.11 | 2.233 | 0.141 | 1.14 | 15.0 |
| 0.9 | 5.03 | 6.02 | 5.15 | 1.89 | 0.44 | 0.20 | 2.331 | 0.181 | 1.65 | 16.5 |
| 1.0 | 5.37 | 5.99 | 5.18 | 2.74 | 0.66 | 0.33 | 2.363 | 0.264 | 2.67 | 17.4 |
| 1.1 | 4.81 | 5.88 | 5.14 | 3.33 | 0.72 | 0.41 | 2.320 | 0.321 | 3.58 | 17.4 |
| 1.2 | 4.12 | 5.88 | 5.12 | 2.99 | 0.61 | 0.40 | 2.264 | 0.295 | 3.59 | 16.6 |
| 1.3 | 4.21 | 6.10 | 5.20 | 2.24 | 0.52 | 0.36 | 2.285 | 0.228 | 3.00 | 16.2 |
| 1.4 | 4.87 | 6.44 | 5.36 | 2.02 | 0.62 | 0.38 | 2.366 | 0.213 | 3.02 | 17.1 |
| 1.5 | 5.35 | 6.70 | 5.51 | 2.34 | 0.87 | 0.50 | 2.433 | 0.255 | 3.87 | 18.1 |
| 1.6 | 5.63 | 6.88 | 5.61 | 2.74 | 1.11 | 0.66 | 2.476 | 0.304 | 4.93 | 18.9 |
| 1.7 | 5.92 | 7.18 | 5.69 | 3.36 | 1.37 | 0.80 | 2.529 | 0.364 | 6.28 | 20.0 |
| 1.8 | 5.81 | 7.54 | 5.79 | 4.42 | 1.90 | 0.97 | 2.570 | 0.472 | 8.62 | 21.3 |
| 1.9 | 4.88 | 7.64 | 5.86 | 5.32 | 2.70 | 1.20 | 2.548 | 0.604 | 11.62 | 22.2 |
| 2.0 | 3.64 | 7.35 | 5.83 | 5.47 | 3.46 | 1.42 | 2.469 | 0.699 | 14.16 | 22.5 |
| 2.1 | 2.68 | 6.88 | 5.79 | 5.04 | 3.97 | 1.54 | 2.379 | 0.739 | 15.73 | 22.2 |
| 2.2 | 2.08 | 6.43 | 5.86 | 4.37 | 4.26 | 1.63 | 2.310 | 0.740 | 16.49 | 21.6 |
| 2.3 | 1.91 | 6.12 | 6.03 | 3.61 | 4.47 | 1.85 | 2.283 | 0.725 | 16.89 | 20.8 |
| 2.4 | 2.15 | 5.86 | 6.13 | 3.14 | 4.80 | 2.24 | 2.294 | 0.740 | 17.99 | 20.3 |
| 2.5 | 2.35 | 5.41 | 6.03 | 3.10 | 5.24 | 2.69 | 2.289 | 0.803 | 20.35 | 20.6 |
| 2.6 | 2.26 | 4.69 | 5.75 | 3.15 | 5.47 | 3.04 | 2.233 | 0.870 | 22.92 | 20.8 |
| 2.7 | 2.05 | 4.04 | 5.42 | 3.05 | 5.32 | 3.19 | 2.154 | 0.895 | 24.48 | 20.3 |
| 2.8 | 1.87 | 3.70 | 5.24 | 2.85 | 5.08 | 3.17 | 2.094 | 0.883 | 25.06 | 19.6 |
| 2.9 | 1.75 | 3.53 | 5.30 | 2.54 | 5.01 | 3.20 | 2.068 | 0.866 | 25.46 | 19.1 |
| 3.0 | 1.81 | 3.31 | 5.46 | 2.19 | 5.10 | 3.49 | 2.069 | 0.869 | 26.42 | 18.8 |
| 3.1 | 2.02 | 2.96 | 5.43 | 1.99 | 5.25 | 4.08 | 2.073 | 0.910 | 28.59 | 19.1 |
| 3.2 | 2.19 | 2.43 | 5.03 | 1.96 | 5.38 | 4.67 | 2.044 | 0.980 | 31.78 | 19.8 |
| 3.3 | 2.27 | 1.70 | 4.42 | 1.96 | 5.33 | 5.05 | 1.971 | 1.043 | 34.89 | 20.4 |
| 3.4 | 2.32 | 0.95 | 3.79 | 1.95 | 4.92 | 5.26 | 1.875 | 1.078 | 37.14 | 20.7 |
| 3.5 | 2.40 | 0.43 | 3.04 | 1.95 | 4.23 | 5.36 | 1.771 | 1.086 | 38.52 | 20.6 |
| 3.6 | 2.44 | 0.24 | 2.19 | 2.02 | 3.43 | 5.14 | 1.660 | 1.064 | 38.83 | 20.1 |
| 3.7 | 2.39 | 0.35 | 1.55 | 2.11 | 2.72 | 4.56 | 1.560 | 1.004 | 37.63 | 18.5 |
| 3.8 | 2.27 | 0.64 | 1.27 | 2.12 | 2.21 | 3.89 | 1.494 | 0.917 | 35.31 | 16.1 |
| 3.9 | 2.18 | 0.97 | 1.22 | 2.03 | 1.90 | 3.32 | 1.463 | 0.826 | 32.66 | 13.7 |
| 4.0 | 2.17 | 1.27 | 1.32 | 1.93 | 1.72 | 2.83 | 1.461 | 0.740 | 30.01 | 11.8 |
| 4.1 | 2.21 | 1.53 | 1.55 | 1.89 | 1.62 | 2.49 | 1.488 | 0.671 | 27.89 | 10.5 |
| 4.2 | 2.22 | 1.78 | 1.80 | 1.91 | 1.57 | 2.34 | 1.528 | 0.635 | 27.04 | 10.1 |
| 4.3 | 2.14 | 1.99 | 1.97 | 1.90 | 1.59 | 2.31 | 1.555 | 0.622 | 27.11 | 10.1 |
| 4.4 | 2.08 | 2.16 | 2.06 | 1.79 | 1.65 | 2.29 | 1.571 | 0.608 | 27.10 | 10.0 |
| 4.5 | 2.13 | 2.31 | 2.14 | 1.68 | 1.74 | 2.26 | 1.596 | 0.594 | 27.11 | 10.0 |
| 4.6 | 2.20 | 2.40 | 2.23 | 1.65 | 1.90 | 2.28 | 1.623 | 0.598 | 27.90 | 10.3 |
| 4.7 | 2.23 | 2.39 | 2.29 | 1.65 | 2.07 | 2.35 | 1.638 | 0.617 | 29.39 | 10.7 |
| 4.8 | 2.25 | 2.30 | 2.26 | 1.63 | 2.17 | 2.44 | 1.636 | 0.636 | 30.94 | 11.0 |
| 4.9 | 2.28 | 2.21 | 2.17 | 1.60 | 2.19 | 2.48 | 1.624 | 0.644 | 32.00 | 11.1 |
| 5.0 | 2.33 | 2.16 | 2.10 | 1.59 | 2.19 | 2.44 | 1.615 | 0.642 | 32.51 | 11.0 |
| 5.1 | 2.40 | 2.14 | 2.09 | 1.60 | 2.19 | 2.39 | 1.617 | 0.637 | 32.92 | 11.0 |
| 5.2 | 2.46 | 2.11 | 2.11 | 1.64 | 2.23 | 2.40 | 1.625 | 0.643 | 33.88 | 11.1 |
| 5.3 | 2.49 | 2.05 | 2.09 | 1.70 | 2.27 | 2.46 | 1.626 | 0.659 | 35.41 | 11.4 |
| 5.4 | 2.52 | 1.96 | 1.99 | 1.76 | 2.27 | 2.51 | 1.616 | 0.675 | 36.95 | 11.6 |
| 5.5 | 2.55 | 1.88 | 1.88 | 1.85 | 2.25 | 2.51 | 1.604 | 0.687 | 38.30 | 11.8 |
| 5.6 | 2.53 | 1.80 | 1.76 | 1.98 | 2.22 | 2.48 | 1.588 | 0.701 | 39.76 | 11.9 |
| 5.7 | 2.43 | 1.72 | 1.65 | 2.12 | 2.14 | 2.40 | 1.562 | 0.712 | 41.11 | 11.8 |
| 5.8 | 2.25 | 1.69 | 1.56 | 2.17 | 2.05 | 2.28 | 1.528 | 0.709 | 41.66 | 11.5 |
| 5.9 | 2.09 | 1.71 | 1.52 | 2.10 | 1.96 | 2.12 | 1.499 | 0.687 | 41.07 | 10.8 |
| 6.0 | 2.05 | 1.75 | 1.57 | 1.97 | 1.91 | 1.97 | 1.490 | 0.655 | 39.84 | 10.2 |
| 6.1 | 2.09 | 1.80 | 1.68 | 1.90 | 1.89 | 1.86 | 1.500 | 0.628 | 38.86 | 9.7 |
| 6.2 | 2.14 | 1.85 | 1.82 | 1.89 | 1.89 | 1.84 | 1.522 | 0.615 | 38.66 | 9.7 |
| 6.3 | 2.18 | 1.92 | 1.96 | 1.90 | 1.94 | 1.91 | 1.549 | 0.618 | 39.48 | 10.0 |
| 6.4 | 2.24 | 1.94 | 2.03 | 1.93 | 2.05 | 2.05 | 1.574 | 0.638 | 41.38 | 10.5 |
| 6.5 | 2.34 | 1.89 | 2.02 | 2.04 | 2.19 | 2.21 | 1.593 | 0.673 | 44.36 | 11.3 |
| 6.6 | 2.39 | 1.76 | 1.95 | 2.29 | 2.32 | 2.38 | 1.600 | 0.728 | 48.67 | 12.3 |
| 6.7 | 2.23 | 1.53 | 1.78 | 2.63 | 2.38 | 2.55 | 1.576 | 0.799 | 54.26 | 13.4 |
| 6.8 | 1.80 | 1.27 | 1.48 | 2.84 | 2.31 | 2.63 | 1.504 | 0.862 | 59.39 | 14.2 |
| 6.9 | 1.31 | 1.10 | 1.15 | 2.73 | 2.10 | 2.52 | 1.397 | 0.877 | 61.33 | 14.2 |
| 7.0 | 1.02 | 1.05 | 0.94 | 2.37 | 1.87 | 2.25 | 1.301 | 0.832 | 59.03 | 13.1 |
| 7.1 | 0.98 | 1.09 | 0.91 | 2.03 | 1.69 | 1.96 | 1.251 | 0.756 | 54.44 | 11.3 |
| 7.2 | 1.05 | 1.16 | 1.00 | 1.81 | 1.58 | 1.75 | 1.243 | 0.690 | 50.36 | 9.7 |
| 7.3 | 1.12 | 1.23 | 1.10 | 1.69 | 1.51 | 1.66 | 1.252 | 0.647 | 47.87 | 8.8 |
| 7.4 | 1.16 | 1.29 | 1.16 | 1.60 | 1.47 | 1.62 | 1.260 | 0.620 | 46.52 | 8.3 |
| 7.5 | 1.20 | 1.33 | 1.19 | 1.52 | 1.43 | 1.58 | 1.263 | 0.598 | 45.45 | 7.8 |
| 7.6 | 1.24 | 1.37 | 1.21 | 1.44 | 1.40 | 1.53 | 1.267 | 0.575 | 44.32 | 7.4 |
| 7.7 | 1.29 | 1.41 | 1.25 | 1.38 | 1.38 | 1.48 | 1.275 | 0.555 | 43.31 | 7.0 |
| 7.8 | 1.35 | 1.45 | 1.29 | 1.33 | 1.38 | 1.44 | 1.286 | 0.538 | 42.52 | 6.7 |
| 7.9 | 1.41 | 1.49 | 1.34 | 1.30 | 1.38 | 1.42 | 1.299 | 0.525 | 42.05 | 6.6 |
| 8.0 | 1.46 | 1.52 | 1.38 | 1.28 | 1.40 | 1.41 | 1.313 | 0.519 | 42.11 | 6.6 |
| 8.1 | 1.51 | 1.52 | 1.42 | 1.29 | 1.42 | 1.42 | 1.324 | 0.520 | 42.66 | 6.6 |
| 8.2 | 1.55 | 1.51 | 1.43 | 1.30 | 1.43 | 1.45 | 1.330 | 0.523 | 43.44 | 6.7 |
| 8.3 | 1.57 | 1.49 | 1.43 | 1.32 | 1.43 | 1.47 | 1.333 | 0.527 | 44.33 | 6.8 |
| 8.4 | 1.58 | 1.48 | 1.41 | 1.34 | 1.42 | 1.48 | 1.330 | 0.531 | 45.21 | 6.9 |
| 8.5 | 1.57 | 1.46 | 1.37 | 1.34 | 1.41 | 1.47 | 1.323 | 0.532 | 45.83 | 6.9 |
| 8.6 | 1.57 | 1.44 | 1.34 | 1.34 | 1.38 | 1.45 | 1.316 | 0.528 | 46.00 | 6.7 |
| 8.7 | 1.58 | 1.44 | 1.33 | 1.33 | 1.34 | 1.40 | 1.310 | 0.519 | 45.77 | 6.6 |
| 8.8 | 1.58 | 1.45 | 1.33 | 1.34 | 1.30 | 1.36 | 1.310 | 0.509 | 45.44 | 6.4 |
| 8.9 | 1.57 | 1.50 | 1.34 | 1.35 | 1.28 | 1.33 | 1.312 | 0.502 | 45.28 | 6.3 |
| 9.0 | 1.55 | 1.53 | 1.36 | 1.33 | 1.28 | 1.30 | 1.314 | 0.497 | 45.31 | 6.2 |
| 9.1 | 1.54 | 1.55 | 1.39 | 1.30 | 1.31 | 1.28 | 1.317 | 0.492 | 45.37 | 6.1 |
| 9.2 | 1.56 | 1.55 | 1.41 | 1.27 | 1.32 | 1.27 | 1.320 | 0.487 | 45.45 | 6.1 |
| 9.3 | 1.59 | 1.54 | 1.43 | 1.26 | 1.33 | 1.27 | 1.325 | 0.485 | 45.70 | 6.1 |
| 9.4 | 1.62 | 1.54 | 1.43 | 1.26 | 1.33 | 1.27 | 1.329 | 0.484 | 46.16 | 6.1 |
| 9.5 | 1.64 | 1.53 | 1.44 | 1.28 | 1.33 | 1.26 | 1.330 | 0.484 | 46.62 | 6.1 |
| 9.6 | 1.65 | 1.53 | 1.45 | 1.29 | 1.32 | 1.24 | 1.332 | 0.482 | 46.90 | 6.1 |
| 9.7 | 1.66 | 1.53 | 1.47 | 1.31 | 1.31 | 1.24 | 1.337 | 0.480 | 47.22 | 6.1 |
| 9.8 | 1.68 | 1.54 | 1.49 | 1.33 | 1.31 | 1.24 | 1.343 | 0.482 | 47.92 | 6.1 |
| 9.9 | 1.67 | 1.55 | 1.51 | 1.36 | 1.32 | 1.26 | 1.347 | 0.487 | 48.91 | 6.2 |
| 10.0 | 1.66 | 1.55 | 1.52 | 1.39 | 1.32 | 1.27 | 1.348 | 0.493 | 49.93 | 6.3 |
| 10.1 | 1.64 | 1.55 | 1.52 | 1.42 | 1.33 | 1.29 | 1.349 | 0.498 | 51.01 | 6.4 |
| 10.2 | 1.62 | 1.55 | 1.52 | 1.44 | 1.35 | 1.31 | 1.348 | 0.506 | 52.30 | 6.5 |
| 10.5 | 1.51 | 1.49 | 1.46 | 1.47 | 1.36 | 1.33 | 1.327 | 0.522 | 55.51 | 6.7 |
| 11.0 | 1.41 | 1.49 | 1.40 | 1.36 | 1.36 | 1.28 | 1.301 | 0.512 | 57.10 | 6.4 |
| 11.5 | 1.38 | 1.40 | 1.43 | 1.31 | 1.34 | 1.24 | 1.288 | 0.503 | 58.59 | 6.1 |
| 12.0 | 1.40 | 1.37 | 1.44 | 1.27 | 1.32 | 1.27 | 1.284 | 0.500 | 60.84 | 6.1 |
| 12.5 | 1.32 | 1.31 | 1.35 | 1.20 | 1.26 | 1.25 | 1.252 | 0.492 | 62.39 | 5.8 |
| 13.0 | 1.36 | 1.35 | 1.37 | 1.18 | 1.24 | 1.20 | 1.260 | 0.478 | 63.03 | 5.6 |
| 13.5 | 1.40 | 1.32 | 1.35 | 1.13 | 1.19 | 1.20 | 1.254 | 0.468 | 64.05 | 5.4 |
| 14.0 | 1.46 | 1.35 | 1.38 | 1.18 | 1.21 | 1.17 | 1.271 | 0.468 | 66.35 | 5.4 |
| 14.5 | 1.37 | 1.29 | 1.38 | 1.28 | 1.23 | 1.27 | 1.263 | 0.499 | 73.31 | 5.9 |
| 15.0 | 1.32 | 1.26 | 1.29 | 1.23 | 1.21 | 1.29 | 1.241 | 0.501 | 76.20 | 5.9 |
| 15.5 | 1.31 | 1.19 | 1.20 | 1.21 | 1.14 | 1.21 | 1.213 | 0.490 | 77.03 | 5.6 |
| 16.0 | 1.30 | 1.26 | 1.20 | 1.21 | 1.13 | 1.18 | 1.218 | 0.481 | 78.03 | 5.4 |
| 16.5 | 1.30 | 1.28 | 1.25 | 1.20 | 1.07 | 1.13 | 1.222 | 0.464 | 77.55 | 5.1 |
| 17.0 | 1.34 | 1.40 | 1.34 | 1.19 | 1.15 | 1.15 | 1.256 | 0.463 | 79.72 | 5.3 |
| 17.5 | 1.34 | 1.32 | 1.35 | 1.28 | 1.20 | 1.25 | 1.258 | 0.495 | 87.75 | 5.8 |
| 18.0 | 1.28 | 1.42 | 1.32 | 1.34 | 1.27 | 1.32 | 1.266 | 0.516 | 94.20 | 6.3 |
| 18.5 | 1.22 | 1.32 | 1.20 | 1.38 | 1.48 | 1.42 | 1.253 | 0.570 | 106.83 | 7.2 |
| 19.0 | 1.16 | 1.19 | 1.12 | 1.40 | 1.46 | 1.38 | 1.222 | 0.578 | 111.39 | 7.3 |
| 19.5 | 1.16 | 1.17 | 1.14 | 1.44 | 1.51 | 1.38 | 1.226 | 0.588 | 116.21 | 7.5 |
| 20.0 | 1.04 | 1.03 | 1.08 | 1.53 | 1.57 | 1.47 | 1.205 | 0.631 | 127.99 | 8.4 |
| 20.5 | 0.98 | 0.97 | 0.99 | 1.54 | 1.56 | 1.55 | 1.187 | 0.653 | 135.66 | 8.9 |
| 21.0 | 0.86 | 0.78 | 0.84 | 1.63 | 1.67 | 1.59 | 1.153 | 0.708 | 150.60 | 10.2 |
| 21.5 | 0.65 | 0.60 | 0.67 | 1.59 | 1.56 | 1.55 | 1.080 | 0.726 | 158.26 | 11.0 |
| 22.0 | 0.50 | 0.55 | 0.58 | 1.49 | 1.42 | 1.48 | 1.025 | 0.714 | 159.14 | 11.1 |
| 22.5 | 0.48 | 0.50 | 0.55 | 1.36 | 1.44 | 1.40 | 1.000 | 0.700 | 159.66 | 10.9 |
| 23.0 | 0.49 | 0.47 | 0.54 | 1.39 | 1.43 | 1.46 | 1.003 | 0.712 | 165.91 | 11.2 |
| 23.5 | 0.31 | 0.22 | 0.21 | 1.46 | 1.47 | 1.56 | 0.940 | 0.797 | 189.91 | 14.5 |
| 24.0 | 0.05 | 0.02 | 0.00 | 1.25 | 1.15 | 1.17 | 0.779 | 0.764 | 185.74 | 16.9 |
| 24.5 | 0.05 | 0.11 | 0.08 | 0.99 | 0.96 | 0.98 | 0.728 | 0.672 | 166.87 | 15.3 |
| 25.0 | 0.16 | 0.16 | 0.13 | 0.86 | 0.88 | 0.88 | 0.719 | 0.608 | 154.07 | 13.5 |

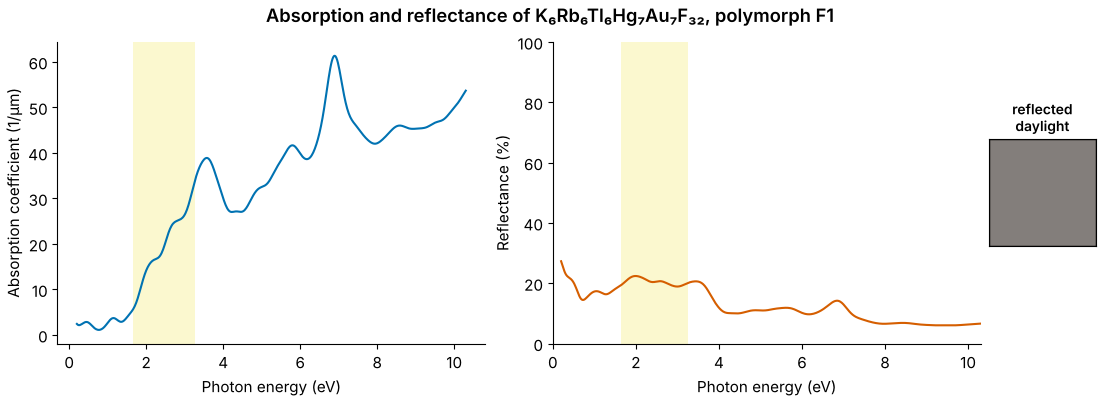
The absorption coefficient of the mean permittivity (left), and the reflectance face on as a mean over polarisations, smoothed by 0.05 eV (middle). Yellow marks the visible range. The square is the colour of reflected daylight.

Reflected daylight has the CIELAB coordinates L* 53, a* 1, b* 2, which is grey.

These are the most prominent peaks of the mean ε₂ between bands below 10 eV, after smoothing by 0.1 eV.

| Energy (eV) | ε₂ |
| --- | --- |
| 1.12 | 1.31 |
| 3.32 | 4.03 |
| 6.78 | 2.50 |

### Energy loss and films

A fast electron loses energy in proportion to −Im(1/ε), which peaks at a plasmon, where ε₁ passes through zero. A peak at which ε₁ stays far from zero comes from transitions between bands, and the main plasmon can lie above the range shown. Local fields, which are left out, move such peaks. The curve is highest near the end of its range, and isn't reliable there, since local fields can damp such a rise strongly and the calculated bands are running out.

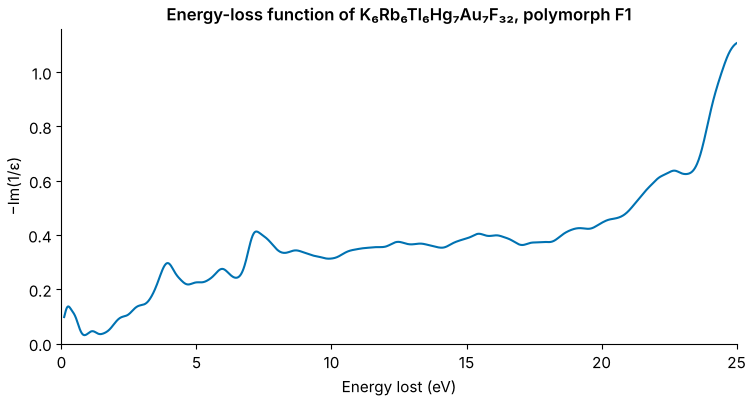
The loss function of the mean permittivity, as fast electrons would see it at small angles, smoothed by 0.1 eV.

A free-standing film of thickness d passes the share |(1 − r²) e^(iδ) / (1 − r² e^(2iδ))|² of the light, with r = (√ε − 1)/(√ε + 1) and δ = 2π √ε d/λ. The table gives it in %, for the mean permittivity.

| Wavelength (nm) | 5 nm | 20 nm | 50 nm |
| --- | --- | --- | --- |
| 193 | 73.3 | 36.8 | 11.7 |
| 248 | 77.9 | 43.3 | 18.5 |
| 355 | 72.9 | 35.4 | 12.5 |
| 405 | 76.1 | 39.8 | 18.4 |
| 486 | 78.6 | 43.0 | 21.6 |
| 589 | 82.8 | 49.6 | 26.4 |
| 656 | 85.9 | 54.1 | 29.8 |
| 1064 | 95.6 | 81.3 | 57.8 |
| 1550 | 98.6 | 92.9 | 78.4 |
| 2500 | 97.3 | 89.5 | 75.8 |

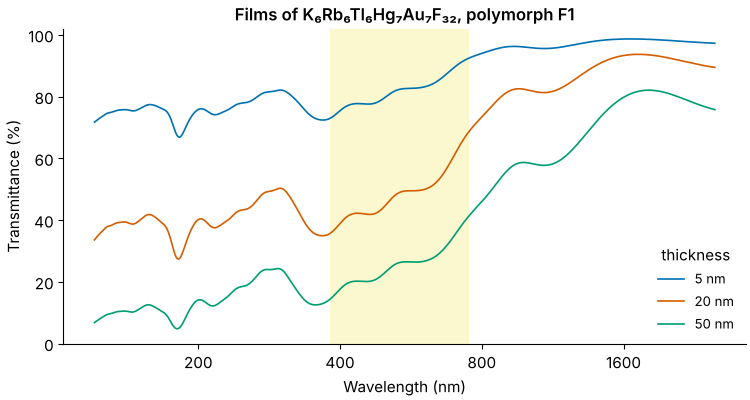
The transmittance of free-standing films of fine grains. Yellow marks the visible range.

### Error bars

Each value was found again on each mesh alone. Its error bar is their standard deviation. The meshes are close to each other, and all have the same count along a₂ and a₃, so that covers only part of the sampling's error, and not the smearing, the functional or the assumed damping. Every mesh has the carriers' plasma energies, whose own error is left out.

|  | Value | 2×2×2 | 3×2×2 | 4×2×2 | ± |
| --- | --- | --- | --- | --- | --- |
| Plasma edge along x, where ε₁ first rises through zero (eV) | 0.26 | 0.40 | 0.28 | 0.19 | 0.11 |
| Reflectance at 193 nm (%) | 10.7 | 10.5 | 10.8 | 10.7 | 0.1 |
| Reflectance at 450 nm (%) | 19.9 | 20.3 | 19.6 | 20.0 | 0.4 |
| Reflectance at 589 nm (%) | 22.1 | 22.5 | 21.9 | 22.1 | 0.3 |
| Reflectance at 1550 nm (%) | 15.0 | 16.2 | 14.4 | 14.6 | 1.0 |

### Limits

n, k, α, the loss function and the films use the plain mean of ε, which is rough wherever ε₁ has unlike signs along the axes.
